# Photoelasticity: KLuBr4, polymorph S2

The nominal charges in KLuBr4 are K +1, Lu +3 and Br -1.

The modes are from r²SCAN+rVV10, and the response to a field from r²SCAN, in our DFT code.

A strain changes the refractive indices. The photoelastic tensor p is the slope of the inverse of ε∞ against the strain.

The relaxed cell was strained in each of the six ways, in both senses, with the atoms held at their fractional places. The stress in GPa, positive in tension, and the forces in eV/Å are from r²SCAN+rVV10 on a mesh of 4×4×2 k-points. ε∞ is from r²SCAN on a mesh of 3×3×1. Shears are engineering strains, and tensors are listed as xx, yy, zz, yz, xz and xy. Our DFT code returned:

```
strain xx +1%
stress 0.5268 0.2376 0.2296 0.0000 0.0669 0.0000
ε∞ 2.941695 3.084424 3.039899 0.000000 0.024906 0.000000
K1 0.01537 -0.00460 -0.00266
K2 -0.01537 -0.00460 0.00266
K3 -0.01537 0.00460 0.00266
K4 0.01537 0.00460 -0.00266
Br1 -0.08922 -0.01400 -0.00869
Br2 -0.04820 0.03117 0.02094
Br3 0.08922 0.01400 0.00869
Br4 0.04820 -0.03117 -0.02094
Br5 0.04820 0.03117 -0.02094
Br6 0.08922 -0.01400 0.00869
Br7 -0.04820 -0.03117 0.02094
Br8 -0.08922 0.01400 -0.00869
Br9 -0.09628 0.03303 -0.03887
Br10 -0.01345 -0.01927 0.02870
Br11 0.09628 -0.03303 0.03887
Br12 0.01345 0.01927 -0.02870
Br13 0.01345 -0.01927 -0.02870
Br14 0.09628 0.03303 0.03887
Br15 -0.01345 0.01927 0.02870
Br16 -0.09628 -0.03303 -0.03887
Lu1 0.02916 -0.00342 0.02723
Lu2 -0.02916 -0.00342 -0.02723
Lu3 -0.02916 0.00342 -0.02723
Lu4 0.02916 0.00342 0.02723

strain xx -1%
stress -0.5601 -0.2553 -0.2425 0.0000 -0.0773 0.0000
ε∞ 2.971868 3.121016 3.072733 0.000000 0.027725 0.000000
K1 -0.01844 0.00602 0.00233
K2 0.01844 0.00602 -0.00233
K3 0.01844 -0.00602 -0.00233
K4 -0.01844 -0.00602 0.00233
Br1 0.08988 0.01271 0.01088
Br2 0.04793 -0.03299 -0.01992
Br3 -0.08988 -0.01271 -0.01088
Br4 -0.04793 0.03299 0.01992
Br5 -0.04793 -0.03299 0.01992
Br6 -0.08988 0.01271 -0.01088
Br7 0.04793 0.03299 -0.01992
Br8 0.08988 -0.01271 0.01088
Br9 0.10256 -0.03663 0.04449
Br10 0.01102 0.01855 -0.03045
Br11 -0.10256 0.03663 -0.04449
Br12 -0.01102 -0.01855 0.03045
Br13 -0.01102 0.01855 0.03045
Br14 -0.10256 -0.03663 -0.04449
Br15 0.01102 -0.01855 -0.03045
Br16 0.10256 0.03663 0.04449
Lu1 -0.03169 0.00645 -0.03249
Lu2 0.03169 0.00645 0.03249
Lu3 0.03169 -0.00645 0.03249
Lu4 -0.03169 -0.00645 -0.03249

strain yy +1%
stress 0.2377 0.5044 0.2049 0.0000 -0.0093 0.0000
ε∞ 2.939870 3.087002 3.038387 0.000000 0.026627 0.000000
K1 0.00569 0.00747 0.00013
K2 -0.00569 0.00747 -0.00013
K3 -0.00569 -0.00747 -0.00013
K4 0.00569 -0.00747 0.00013
Br1 -0.05144 -0.05461 0.01006
Br2 -0.04812 0.05119 0.02842
Br3 0.05144 0.05461 -0.01006
Br4 0.04812 -0.05119 -0.02842
Br5 0.04812 0.05119 -0.02842
Br6 0.05144 -0.05461 -0.01006
Br7 -0.04812 -0.05119 0.02842
Br8 -0.05144 0.05461 0.01006
Br9 -0.03020 0.02231 -0.01551
Br10 -0.01393 -0.02866 0.02742
Br11 0.03020 -0.02231 0.01551
Br12 0.01393 0.02866 -0.02742
Br13 0.01393 -0.02866 -0.02742
Br14 0.03020 0.02231 0.01551
Br15 -0.01393 0.02866 0.02742
Br16 -0.03020 -0.02231 -0.01551
Lu1 -0.01440 -0.00883 -0.02222
Lu2 0.01440 -0.00883 0.02222
Lu3 0.01440 0.00883 0.02222
Lu4 -0.01440 0.00883 -0.02222

strain yy -1%
stress -0.2552 -0.5418 -0.2148 0.0000 0.0114 0.0000
ε∞ 2.973454 3.118581 3.074394 0.000000 0.025873 0.000000
K1 -0.00577 -0.00748 -0.00033
K2 0.00577 -0.00748 0.00033
K3 0.00577 0.00748 0.00033
K4 -0.00577 0.00748 -0.00033
Br1 0.05248 0.05857 -0.01163
Br2 0.05177 -0.05670 -0.02878
Br3 -0.05248 -0.05857 0.01163
Br4 -0.05177 0.05670 0.02878
Br5 -0.05177 -0.05670 0.02878
Br6 -0.05248 0.05857 0.01163
Br7 0.05177 0.05670 -0.02878
Br8 0.05248 -0.05857 -0.01163
Br9 0.03065 -0.02311 0.01706
Br10 0.01286 0.02841 -0.02903
Br11 -0.03065 0.02311 -0.01706
Br12 -0.01286 -0.02841 0.02903
Br13 -0.01286 0.02841 0.02903
Br14 -0.03065 -0.02311 -0.01706
Br15 0.01286 -0.02841 -0.02903
Br16 0.03065 0.02311 0.01706
Lu1 0.01507 0.01143 0.02123
Lu2 -0.01507 0.01143 -0.02123
Lu3 -0.01507 -0.01143 -0.02123
Lu4 0.01507 -0.01143 0.02123

strain zz +1%
stress 0.2278 0.2033 0.6085 0.0000 -0.0306 0.0000
ε∞ 2.940500 3.085558 3.042131 0.000000 0.027826 0.000000
K1 -0.00501 0.00601 0.01047
K2 0.00501 0.00601 -0.01047
K3 0.00501 -0.00601 -0.01047
K4 -0.00501 -0.00601 0.01047
Br1 -0.02935 -0.00769 -0.00634
Br2 -0.03075 -0.01144 0.08304
Br3 0.02935 0.00769 0.00634
Br4 0.03075 0.01144 -0.08304
Br5 0.03075 -0.01144 -0.08304
Br6 0.02935 -0.00769 0.00634
Br7 -0.03075 0.01144 0.08304
Br8 -0.02935 0.00769 -0.00634
Br9 -0.04050 0.01712 -0.02691
Br10 -0.04109 -0.05012 0.11260
Br11 0.04050 -0.01712 0.02691
Br12 0.04109 0.05012 -0.11260
Br13 0.04109 -0.05012 -0.11260
Br14 0.04050 0.01712 0.02691
Br15 -0.04109 0.05012 0.11260
Br16 -0.04050 -0.01712 -0.02691
Lu1 -0.00772 0.02112 0.04769
Lu2 0.00772 0.02112 -0.04769
Lu3 0.00772 -0.02112 -0.04769
Lu4 -0.00772 -0.02112 0.04769

strain zz -1%
stress -0.2444 -0.2165 -0.6549 0.0000 0.0400 0.0000
ε∞ 2.972854 3.119789 3.070722 0.000000 0.024615 0.000000
K1 0.00585 -0.00592 -0.01177
K2 -0.00585 -0.00592 0.01177
K3 -0.00585 0.00592 0.01177
K4 0.00585 0.00592 -0.01177
Br1 0.02691 0.00691 0.00676
Br2 0.03204 0.01484 -0.08923
Br3 -0.02691 -0.00691 -0.00676
Br4 -0.03204 -0.01484 0.08923
Br5 -0.03204 0.01484 0.08923
Br6 -0.02691 0.00691 -0.00676
Br7 0.03204 -0.01484 -0.08923
Br8 0.02691 -0.00691 0.00676
Br9 0.04313 -0.01817 0.02749
Br10 0.04379 0.05469 -0.12109
Br11 -0.04313 0.01817 -0.02749
Br12 -0.04379 -0.05469 0.12109
Br13 -0.04379 0.05469 0.12109
Br14 -0.04313 -0.01817 -0.02749
Br15 0.04379 -0.05469 -0.12109
Br16 0.04313 0.01817 0.02749
Lu1 0.00778 -0.02074 -0.05167
Lu2 -0.00778 -0.02074 0.05167
Lu3 -0.00778 0.02074 0.05167
Lu4 0.00778 0.02074 -0.05167

strain yz +2%
stress -0.0077 -0.0136 -0.0127 0.4201 0.0030 -0.0348
ε∞ 2.956757 3.102083 3.055494 0.001440 0.026283 0.000724
K1 -0.00214 0.00706 0.02464
K2 -0.00052 -0.00802 0.02609
K3 0.00214 -0.00706 -0.02464
K4 0.00052 0.00802 -0.02609
Br1 0.04051 0.01222 -0.01738
Br2 -0.00044 0.06648 -0.04500
Br3 -0.04051 -0.01222 0.01738
Br4 0.00044 -0.06648 0.04500
Br5 -0.00106 -0.06354 -0.04109
Br6 0.04021 -0.01000 -0.01672
Br7 0.00106 0.06354 0.04109
Br8 -0.04021 0.01000 0.01672
Br9 0.03202 -0.02961 0.02664
Br10 0.04548 0.06583 -0.11530
Br11 -0.03202 0.02961 -0.02664
Br12 -0.04548 -0.06583 0.11530
Br13 0.04168 -0.06146 -0.10615
Br14 0.02954 0.02803 0.02387
Br15 -0.04168 0.06146 0.10615
Br16 -0.02954 -0.02803 -0.02387
Lu1 -0.05391 -0.02869 0.05829
Lu2 -0.05352 0.02507 0.06243
Lu3 0.05391 0.02869 -0.05829
Lu4 0.05352 -0.02507 -0.06243

strain yz -2%
stress -0.0077 -0.0136 -0.0127 -0.4201 0.0030 0.0348
ε∞ 2.956757 3.102083 3.055494 -0.001440 0.026283 -0.000724
K1 0.00052 -0.00802 -0.02609
K2 0.00214 0.00706 -0.02464
K3 -0.00052 0.00802 0.02609
K4 -0.00214 -0.00706 0.02464
Br1 -0.04021 -0.01000 0.01672
Br2 0.00106 -0.06354 0.04109
Br3 0.04021 0.01000 -0.01672
Br4 -0.00106 0.06354 -0.04109
Br5 0.00044 0.06648 0.04500
Br6 -0.04051 0.01222 0.01738
Br7 -0.00044 -0.06648 -0.04500
Br8 0.04051 -0.01222 -0.01738
Br9 -0.02954 0.02803 -0.02387
Br10 -0.04168 -0.06146 0.10615
Br11 0.02954 -0.02803 0.02387
Br12 0.04168 0.06146 -0.10615
Br13 -0.04548 0.06583 0.11530
Br14 -0.03202 -0.02961 -0.02664
Br15 0.04548 -0.06583 -0.11530
Br16 0.03202 0.02961 0.02664
Lu1 0.05352 0.02507 -0.06243
Lu2 0.05391 -0.02869 -0.05829
Lu3 -0.05352 -0.02507 0.06243
Lu4 -0.05391 0.02869 0.05829

strain xz +2%
stress 0.1283 -0.0293 -0.0872 0.0000 0.4308 0.0000
ε∞ 2.956789 3.103249 3.059211 0.000000 0.028142 0.000000
K1 -0.00966 -0.00247 -0.02003
K2 0.00966 -0.00247 0.02003
K3 0.00966 0.00247 0.02003
K4 -0.00966 0.00247 -0.02003
Br1 -0.02751 0.03606 -0.06019
Br2 0.04695 -0.00150 -0.06328
Br3 0.02751 -0.03606 0.06019
Br4 -0.04695 0.00150 0.06328
Br5 -0.04695 -0.00150 0.06328
Br6 0.02751 0.03606 0.06019
Br7 0.04695 0.00150 -0.06328
Br8 -0.02751 -0.03606 -0.06019
Br9 -0.08281 0.02253 -0.07453
Br10 0.05766 0.04145 -0.07959
Br11 0.08281 -0.02253 0.07453
Br12 -0.05766 -0.04145 0.07959
Br13 -0.05766 0.04145 0.07959
Br14 0.08281 0.02253 0.07453
Br15 0.05766 -0.04145 -0.07959
Br16 -0.08281 -0.02253 -0.07453
Lu1 0.07286 -0.02708 0.00181
Lu2 -0.07286 -0.02708 -0.00181
Lu3 -0.07286 0.02708 -0.00181
Lu4 0.07286 0.02708 0.00181

strain xz -2%
stress -0.1604 0.0121 0.0534 0.0000 -0.4410 0.0000
ε∞ 2.956690 3.102175 3.053689 0.000000 0.024496 0.000000
K1 0.01065 0.00206 0.02065
K2 -0.01065 0.00206 -0.02065
K3 -0.01065 -0.00206 -0.02065
K4 0.01065 -0.00206 0.02065
Br1 0.02971 -0.03976 0.06043
Br2 -0.04688 0.00198 0.05981
Br3 -0.02971 0.03976 -0.06043
Br4 0.04688 -0.00198 -0.05981
Br5 0.04688 0.00198 -0.05981
Br6 -0.02971 -0.03976 -0.06043
Br7 -0.04688 -0.00198 0.05981
Br8 0.02971 0.03976 0.06043
Br9 0.09335 -0.02745 0.07939
Br10 -0.05545 -0.03880 0.07372
Br11 -0.09335 0.02745 -0.07939
Br12 0.05545 0.03880 -0.07372
Br13 0.05545 -0.03880 -0.07372
Br14 -0.09335 -0.02745 -0.07939
Br15 -0.05545 0.03880 0.07372
Br16 0.09335 0.02745 0.07939
Lu1 -0.07759 0.02729 -0.00811
Lu2 0.07759 0.02729 0.00811
Lu3 0.07759 -0.02729 0.00811
Lu4 -0.07759 -0.02729 -0.00811

strain xy +2%
stress -0.0203 -0.0200 -0.0074 -0.0350 0.0000 0.4839
ε∞ 2.956370 3.102118 3.056217 0.000418 0.026206 0.000879
K1 -0.00769 0.01266 -0.00631
K2 -0.00442 -0.01297 -0.00601
K3 0.00769 -0.01266 0.00631
K4 0.00442 0.01297 0.00601
Br1 -0.02076 -0.10872 0.04043
Br2 0.07109 -0.10747 0.00336
Br3 0.02076 0.10872 -0.04043
Br4 -0.07109 0.10747 -0.00336
Br5 0.06263 0.09643 0.00406
Br6 -0.02745 0.11273 0.04250
Br7 -0.06263 -0.09643 -0.00406
Br8 0.02745 -0.11273 -0.04250
Br9 0.07939 -0.05067 0.03726
Br10 -0.03389 -0.03057 0.05152
Br11 -0.07939 0.05067 -0.03726
Br12 0.03389 0.03057 -0.05152
Br13 -0.03340 0.03135 0.05394
Br14 0.07396 0.04851 0.03345
Br15 0.03340 -0.03135 -0.05394
Br16 -0.07396 -0.04851 -0.03345
Lu1 -0.03615 -0.05704 -0.09547
Lu2 -0.03835 0.06230 -0.09326
Lu3 0.03615 0.05704 0.09547
Lu4 0.03835 -0.06230 0.09326

strain xy -2%
stress -0.0203 -0.0200 -0.0074 0.0350 0.0000 -0.4839
ε∞ 2.956370 3.102118 3.056217 -0.000418 0.026206 -0.000879
K1 0.00442 -0.01297 0.00601
K2 0.00769 0.01266 0.00631
K3 -0.00442 0.01297 -0.00601
K4 -0.00769 -0.01266 -0.00631
Br1 0.02745 0.11273 -0.04250
Br2 -0.06263 0.09643 -0.00406
Br3 -0.02745 -0.11273 0.04250
Br4 0.06263 -0.09643 0.00406
Br5 -0.07109 -0.10747 -0.00336
Br6 0.02076 -0.10872 -0.04043
Br7 0.07109 0.10747 0.00336
Br8 -0.02076 0.10872 0.04043
Br9 -0.07396 0.04851 -0.03345
Br10 0.03340 0.03135 -0.05394
Br11 0.07396 -0.04851 0.03345
Br12 -0.03340 -0.03135 0.05394
Br13 0.03389 -0.03057 -0.05152
Br14 -0.07939 -0.05067 -0.03726
Br15 -0.03389 0.03057 0.05152
Br16 0.07939 0.05067 0.03726
Lu1 0.03835 0.06230 0.09326
Lu2 0.03615 -0.05704 0.09547
Lu3 -0.03835 -0.06230 -0.09326
Lu4 -0.03615 0.05704 -0.09547
```

For the strain xx, ε∞ xx has the slope (2.941695 − 2.971868)/0.02 = -1.5087. The slope of the inverse is −ε∞⁻¹ (slope) ε∞⁻¹. Here and for the indices, ε∞ is the unstrained one of the permittivity's run, from a mesh of 3×3×1, whose xx, yy, zz, yz, xz and xy are 2.9596, 3.1044, 3.0650, 0.0000, 0.0294, 0.0000. With the light's pairs xx, yy, zz, yz, xz and xy as rows and the strains as columns, and averaged over the symmetry, p with the atoms held is:

```
 0.172   0.192   0.185   0.000   0.000   0.000
 0.190   0.164   0.178   0.000  -0.003   0.000
 0.175   0.192   0.153   0.000  -0.015   0.000
 0.000   0.000   0.000  -0.008   0.000  -0.002
 0.012  -0.008  -0.021   0.000  -0.010   0.000
 0.000   0.000   0.000  -0.004   0.000  -0.005
```

The strain's forces shift the atoms by the inverse of the force constants times those forces, and the Raman tensors turn the shifts into a further change of ε∞, 4π/V times their product. That adds:

```
 0.152   0.069   0.097   0.000  -0.020   0.000
 0.044   0.071   0.057   0.000  -0.007   0.000
 0.055   0.060   0.120   0.000  -0.006   0.000
 0.000   0.000   0.000   0.009   0.000   0.006
-0.010   0.023   0.002   0.000   0.023   0.000
 0.000   0.000   0.000   0.010   0.000   0.004
```

So the whole tensor is:

```
 0.324   0.261   0.282   0.000  -0.020   0.000
 0.234   0.235   0.235   0.000  -0.009   0.000
 0.229   0.252   0.273   0.000  -0.021   0.000
 0.000   0.000   0.000   0.001   0.000   0.004
 0.002   0.015  -0.019   0.000   0.013   0.000
 0.000   0.000   0.000   0.007   0.000   0.000
```

The strain xx was repeated from a mesh of 4×4×2, which returned these values of ε∞ for its two senses:

```
2.946424 3.088065 3.052037 0.000000 0.027396 0.000000
2.977092 3.124770 3.085293 0.000000 0.030385 0.000000
```

Its largest entry is p₁₁ = 0.324. The entries with the atoms held miss the crystal's symmetry by up to 0.0000, the tests of the frequencies move the ions' part by up to 0.0003, and an error of 1% in every Raman tensor, half of the largest change that the finer mesh made in a tensor's square, by up to 0.0011. That repeat moves its column by up to 0.0028. In quadrature, and rounded up, that is ±0.004. The cutoff and the size of the strains weren't tested.

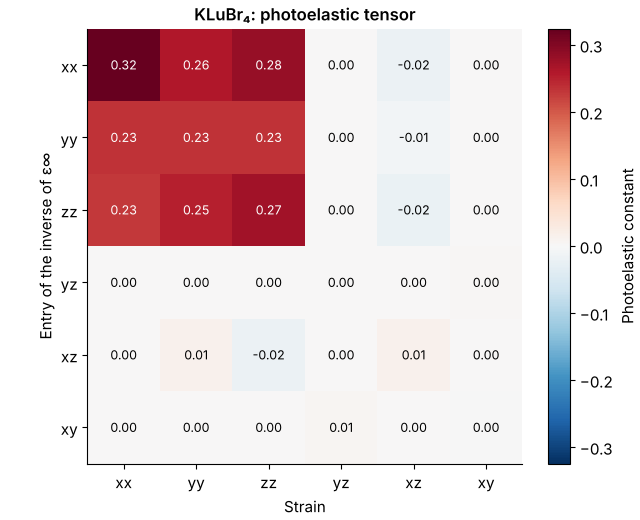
The photoelastic constants of polymorph S2 of KLuBr4, with the atoms free: the change of each entry of the inverse of ε∞ for each strain.

The same stresses and forces give the elastic constants in GPa, with the atoms free:

```
22.1   8.4  11.9   0.0   1.8   0.0
 8.4  27.6   7.2   0.0   1.8   0.0
11.9   7.2  28.2   0.0   3.8   0.0
 0.0   0.0   0.0   7.9   0.0   0.8
 1.8   1.8   3.8   0.0   7.7   0.0
 0.0   0.0   0.0   0.8   0.0   6.3
```

Their inverse gives the strains for a pressure of 1 GPa as -2.6576, -2.4057, -2.1133, 0.0000, 2.2185, 0.0000%. Through p, ε∞ then changes by 0.18653, 0.16416 and 0.17274 along x, y and z, and over 2n that is 0.05421, 0.04659 and 0.04934 in the index for each GPa.

Sound bends light in proportion to n⁶p²/ρv³. The density ρ is 4409 kg/m³, and the speed v of a compression along each axis, taken as √(C/ρ) with that axis's own constant, is 2237, 2500 and 2528 m/s. With the light's polarisation as rows and the sound's direction as columns, the figures in 10⁻¹⁵ s³/kg are:

```
55.26  25.61  28.87
33.14  23.96  23.14
30.68  26.57  30.11
```

That leaves out the coupling to shear waves along an axis of low symmetry.

The error bars are numerical, and rounded up. They leave out the functional's own error, which is usually the larger, and all effects of temperature.

```
Our DFT code, r²SCAN+rVV10, the stress and forces of a strained cell: 24 atoms (P2_1/c at rest), 4×4×2 k-points, 500 eV, 44 s (median of 12 runs) on 16 CPU threads (Intel(R) Xeon(R) Processor @ 2.30GHz)
Our DFT code, r²SCAN, ε∞ of a strained cell: 24 atoms (P2_1/c at rest), 3×3×1 k-points, 500 eV, 159 s (median of 12 runs) on 16 CPU threads (Intel(R) Xeon(R) Processor @ 2.30GHz)
Our DFT code, r²SCAN, ε∞ of a strained cell, from a finer mesh: 24 atoms (P2_1/c at rest), 4×4×2 k-points, 500 eV, 15.8 min (median of 2 runs) on 16 CPU threads (Intel(R) Xeon(R) Processor @ 2.30GHz)
```
